# The orderings of KTlV6Ag2Au2O18 on framework F3

The nominal charges in KTlV6Ag2Au2O18 are K +1, Tl +1, V +5, Ag +1, Au +1 and O -2. This lists ways in which its elements can be arranged on one framework, each relaxed, atoms and cell together. These energies come from a learned interatomic potential, not from DFT, and are for static structures at zero pressure.

Framework F3 was taken from state S13. In its cell of 60 atoms, K, Ag, Au and Tl share sites, which gives 207900 arrangements. With the shared sites taken as alike it has space group P1, and 1 symmetry operations map the cell on itself. 977 distinct ones were relaxed. A lattice cluster expansion proposed most of them, by importance sampling, but every energy is the potential's own. In 562 the atoms left the framework as they relaxed.

The mean cell, in Å and degrees: a 8.417, b 10.616, c 10.606, α 115.4, β 102.1, γ 93.0
Its other atoms, in fractional coordinates:
V 0.572 0.364 0.533
V 0.250 0.269 0.608
V 0.412 0.609 0.781
V 0.731 0.717 0.717
V 0.583 0.367 0.869
V 0.238 0.267 0.939
V 0.424 0.620 0.117
V 0.746 0.725 0.053
V 0.586 0.364 0.201
V 0.251 0.269 0.274
V 0.422 0.619 0.450
V 0.739 0.714 0.379
O 0.679 0.678 0.860
O 0.227 0.500 0.705
O 0.622 0.205 0.470
O 0.938 0.734 0.756
O 0.309 0.311 0.466
O 0.048 0.245 0.554
O 0.502 0.383 0.699
O 0.751 0.474 0.613
O 0.484 0.598 0.622
O 0.289 0.100 0.541
O 0.696 0.882 0.784
O 0.358 0.765 0.840
O 0.692 0.676 0.185
O 0.242 0.516 0.050
O 0.628 0.202 0.798
O 0.953 0.733 0.083
O 0.295 0.302 0.800
O 0.042 0.268 0.914
O 0.519 0.381 0.031
O 0.765 0.467 0.935
O 0.487 0.591 0.951
O 0.249 0.086 0.864
O 0.727 0.893 0.128
O 0.384 0.781 0.173
O 0.682 0.676 0.520
O 0.240 0.509 0.370
O 0.647 0.209 0.148
O 0.945 0.727 0.417
O 0.313 0.300 0.129
O 0.049 0.257 0.232
O 0.508 0.383 0.360
O 0.763 0.478 0.283
O 0.495 0.603 0.288
O 0.274 0.095 0.210
O 0.716 0.885 0.446
O 0.372 0.778 0.508
The shared sites:
1 0.994 0.505 0.495
2 0.996 0.492 0.826
3 0.466 0.988 0.062
4 0.425 0.973 0.736
5 0.036 0.545 0.190
6 0.420 0.973 0.375
7 0.699 0.049 0.633
8 0.093 0.912 0.811
9 0.101 0.910 0.121
10 0.090 0.919 0.473
11 0.865 0.112 0.990
12 0.856 0.106 0.349

Each line gives the elements on the shared sites in that order, the space group before relaxing if it isn't P1, the number of arrangements that symmetry makes the same as this one, the relaxed volume in Å³/atom, and the energy in meV per atom above the lowest state of KTlV6Ag2Au2O18 that the search found. These are the 100 lowest of the 977, in no order.

K Ag Ag Ag Tl Ag Au Au Au Au Tl K, ×1, 13.53, +9.6
K K Ag Ag Tl Au Ag Au Au Au Tl Ag, ×1, 13.66, +8.9
K Ag Ag Ag K Au Tl Au Au Au Tl Ag, ×1, 13.34, +9.6
K Tl Ag Ag Au Ag Tl Au Au Au K Ag, ×1, 13.69, +7.7, left the framework
K Tl Ag Ag Tl Ag Au Au Au Au K Ag, ×1, 13.74, +10.8
K Ag Au Ag K Ag Tl Au Au Au Ag Tl, ×1, 13.41, +7.7
K K Ag Au Ag Ag Tl Au Au Au Tl Ag, ×1, 13.29, +9.8
K Ag Ag Ag Au Ag Tl Au Au Au Tl K, ×1, 13.36, +8.2
K Tl Au Ag Ag Ag Tl Au Au Au Ag K, ×1, 13.76, +7.8, left the framework
K K Au Ag Ag Ag Tl Au Au Au Ag Tl, ×1, 13.65, +5.0, left the framework
K Ag Ag Au K Ag Tl Au Au Au Tl Ag, ×1, 13.31, +9.5
K K Ag Ag Ag Au Tl Au Au Au Tl Ag, ×1, 13.34, +10.8, left the framework
K K Ag Ag Au Ag Ag Au Au Au Tl Tl, ×1, 13.59, +5.1
K Tl Ag Ag K Au Ag Au Au Au Tl Ag, ×1, 13.66, +9.3
K Ag Ag Ag K Ag Au Au Au Au Tl Tl, ×1, 13.43, +4.9
K Ag Ag Ag Au Ag K Au Au Au Tl Tl, ×1, 13.36, +8.2
K Tl Ag Ag Ag Ag Au Au Au Au Tl K, ×1, 13.55, +8.5
K K Ag Ag Ag Ag Au Au Au Au Tl Tl, ×1, 13.44, +3.5
Tl K Ag Ag K Au Ag Au Au Au Ag Tl, ×1, 13.81, +9.9, left the framework
Ag K Au Ag Ag Ag K Au Au Au Tl Tl, ×1, 13.37, +10.5
Tl K Ag Au K Ag Ag Au Au Au Ag Tl, ×1, 13.78, +8.0, left the framework
Tl K Ag Ag K Ag Tl Au Au Au Ag Au, ×1, 13.48, +9.5, left the framework
Ag K Au Ag Tl Ag Ag Au Au Au Tl K, ×1, 13.75, +9.8
Ag K Au Ag Ag Ag Tl Au Au Au Tl K, ×1, 13.37, +9.3
Tl K Ag Ag Au Ag K Au Au Au Tl Ag, ×1, 13.69, +8.4, left the framework
Ag K Ag Ag Au Ag K Au Au Au Tl Tl, ×1, 13.37, +8.2
Tl K Ag Ag Ag Au Ag Au Au Au Tl K, ×1, 13.74, +10.0
Tl K Ag Ag Ag Ag Au Au Au Au K Tl, ×1, 13.63, +7.2
Tl Tl Ag Ag Ag Ag Au Au Au Au K K, ×1, 13.74, +10.6
Ag Tl Ag Ag K Ag Au Au Au Au Tl K, ×1, 13.61, +8.3
Ag K Ag Ag K Ag Au Au Au Au Tl Tl, ×1, 13.43, +3.6
Tl K Ag Ag Au Ag Ag Au Au Au K Tl, ×1, 13.72, +7.7
Tl K Ag Ag K Ag Au Au Au Au Tl Ag, ×1, 13.61, +8.0
Tl K Ag Ag K Ag Ag Au Au Au Tl Au, ×1, 13.64, +10.3
Ag K Ag Ag Tl Ag Au Au Au Au Tl K, ×1, 13.55, +7.9
Ag K Ag Ag Au Ag Tl Au Au Au Tl K, ×1, 13.35, +8.4
Ag K Au Ag K Ag Tl Au Au Au Ag Tl, ×1, 13.44, +8.2
K K Ag Ag Tl Ag Au Au Au Au Ag Tl, ×1, 13.59, +8.7
K K Ag Ag Au Ag Tl Au Au Au Ag Tl, ×1, 13.58, +0.7, left the framework
K Tl Ag Ag Au Ag Tl Au Au Au Ag K, ×1, 13.68, +4.0, left the framework
K Tl Ag Ag Au Ag K Au Au Au Ag Tl, ×1, 13.68, +4.3, left the framework
K K Au Ag Ag Ag Ag Au Au Au Tl Tl, ×1, 13.65, +7.3
K Ag Au Ag K Ag Ag Au Au Au Tl Tl, ×1, 13.52, +8.6
K Tl Ag Ag K Ag Au Au Au Au Ag Tl, ×1, 13.59, +9.1
K K Ag Ag Tl Au Tl Au Au Au Ag Ag, ×1, 13.54, +10.6, left the framework
Ag K Ag Ag K Au Au Au Au Ag Tl Tl, ×1, 13.50, +10.8
Ag Tl Ag Ag K Ag K Au Au Au Au Tl, ×1, 13.44, +10.2
Tl K Ag Ag Au Ag Tl Au Au Au Ag K, ×1, 13.68, +4.2, left the framework
Ag K Au Ag K Ag Tl Au Au Au Tl Ag, ×1, 13.65, +6.4, left the framework
Ag K Ag Ag K Au Tl Au Au Au Ag Tl, ×1, 13.30, +9.5, left the framework
Tl K Ag Ag K Au Tl Au Au Au Ag Ag, ×1, 13.55, +10.8, left the framework
Ag K Ag Ag Tl Ag Tl Au Au Au Au K, ×1, 13.42, +9.9
Ag K Au Ag Ag Ag Tl Au Au Au K Tl, ×1, 13.39, +10.5
Ag K Ag Au K Ag Tl Au Au Au Ag Tl, ×1, 13.33, +10.8
Tl K Ag Ag K Ag Au Au Au Au Ag Tl, ×1, 13.58, +8.6
Ag K Ag Ag Tl Ag K Au Au Au Au Tl, ×1, 13.43, +9.5
Tl K Au Ag Ag Ag Ag Au Au Au Tl K, ×1, 13.77, +9.8
Ag Tl Ag Ag K Ag Tl Au Au Au Au K, ×1, 13.44, +10.6
Ag K Ag Ag K Ag Tl Au Au Au Au Tl, ×1, 13.29, +6.0
K Tl Ag Ag Au Ag Ag Au Au Au K Tl, ×1, 13.72, +8.4
K Ag Ag Ag K Au Ag Au Au Au Tl Tl, ×1, 13.47, +7.7
K Tl Ag Ag K Ag Au Au Au Au Tl Ag, ×1, 13.61, +8.0
K K Au Ag Tl Ag Tl Au Au Au Ag Ag, ×1, 13.59, +10.5
K K Ag Au Ag Ag Ag Au Au Au Tl Tl, ×1, 13.46, +7.1
K K Ag Ag Ag Ag Tl Au Au Au Tl Au, ×1, 13.31, +7.6, left the framework
K Tl Ag Ag Ag Ag Au Au Au Au K Tl, ×1, 13.63, +7.5
K Ag Ag Au K Ag Ag Au Au Au Tl Tl, ×1, 13.46, +7.8
K K Ag Ag Tl Ag Ag Au Au Au Tl Au, ×1, 13.64, +10.7
K Ag Ag Ag K Ag Tl Au Au Au Tl Au, ×1, 13.29, +6.0, left the framework
K K Ag Ag Ag Au Ag Au Au Au Tl Tl, ×1, 13.51, +7.3
K K Ag Ag Au Ag Tl Au Au Au Tl Ag, ×1, 13.40, +8.3
K Ag Ag Ag Tl Ag Au Au Au Au K Tl, ×1, 13.55, +9.4
K Tl Au Ag K Ag Tl Au Au Au Ag Ag, ×1, 13.59, +10.4
K Ag Ag Ag Au Ag Tl Au Au Au K Tl, ×1, 13.37, +8.2
K K Ag Ag Tl Ag Au Au Au Au Tl Ag, ×1, 13.62, +7.9
K Tl Ag Ag K Ag Ag Au Au Au Tl Au, ×1, 13.65, +10.6
K Tl Ag Ag K Ag Tl Au Au Au Ag Au, ×1, 13.49, +9.7, left the framework
K Ag Ag Ag K Ag Tl Au Au Au Au Tl, ×1, 13.30, +7.6
K K Ag Ag Tl Ag Ag Au Au Au Au Tl, ×1, 13.47, +9.6
K K Ag Ag Ag Ag Tl Au Au Au Au Tl, ×1, 13.32, +9.4
K Tl Ag Ag K Au Ag Au Au Au Ag Tl, ×1, 13.81, +10.5, left the framework
K K Ag Ag Ag Au Tl Au Au Au Ag Tl, ×1, 13.55, +7.2, left the framework
K K Au Ag Ag Ag Tl Au Au Au Tl Ag, ×1, 13.38, +8.7
K K Ag Ag Tl Ag Tl Au Au Au Ag Au, ×1, 13.50, +10.0, left the framework
K Ag Ag Au K Ag Tl Au Au Au Ag Tl, ×1, 13.32, +8.8, left the framework
K K Ag Au Ag Ag Tl Au Au Au Ag Tl, ×1, 13.32, +10.4
K Ag Ag Ag K Au Tl Au Au Au Ag Tl, ×1, 13.30, +9.8, left the framework
Ag K Ag Ag Tl Ag Au Au Au Au K Tl, ×1, 13.55, +7.9
Tl K Ag Ag Tl Ag Au Au Au Au K Ag, ×1, 13.74, +10.8
Ag K Ag Ag Au Ag Tl Au Au Au K Tl, ×1, 13.36, +8.2
Ag K Ag Ag K Ag Tl Au Au Au Tl Au, ×1, 13.32, +9.4, left the framework
Ag K Ag Au K Ag Ag Au Au Au Tl Tl, ×1, 13.46, +8.3
Tl K Ag Ag Ag Ag Au Au Au Au Tl K, ×1, 13.55, +8.2
Tl Tl Au Ag Ag Ag K Au Au Au Ag K, ×1, 13.83, +10.9, left the framework
Tl Ag Ag Ag K Ag Au Au Au Au Tl K, ×1, 13.55, +9.6
Tl K Au Ag Ag Ag K Au Au Au Ag Tl, ×1, 13.76, +8.8, left the framework
Ag Tl Ag Ag K Au Ag Au Au Au Tl K, ×1, 13.67, +9.7
Ag K Ag Ag K Au Ag Au Au Au Tl Tl, ×1, 13.47, +6.4
Tl K Ag Ag Au Ag Ag Au Au Au Tl K, ×1, 13.71, +8.1
Ag Tl Ag Ag K Ag Au Au Au Au K Tl, ×1, 13.55, +8.2

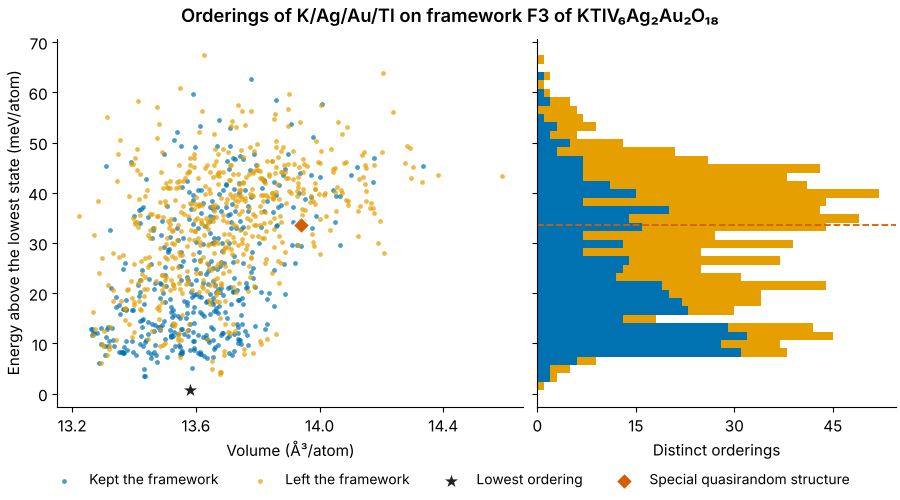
A sample of 977 orderings of K/Ag/Au/Tl in the 60-atom cell of framework F3, weighted towards low energies, lies from +0.7 to +67.4 meV/atom once relaxed. The special quasirandom structure lies at +33.5. In 562 the atoms left the framework.
